# Inelastic neutron scattering: CsRbTlCoCl6, polymorph S432

The nominal charges in CsRbTlCoCl6 are Cs +1, Rb +1, Tl +1, Co +3 and Cl -1.

The phonons here are calculated in the learned interatomic potential that was used for the structure search.

A neutron that creates a phonon loses that phonon's energy, so the scattering at each momentum transfer Q maps the spectrum. For one mode of angular frequency ω and eigenvector e, the strength is |Σ b·exp(−Q·U·Q/2)·(Q·e)/√m|²·(n + 1)·ħ/(2ω). Σ runs over the primitive cell's N atoms, b is the natural element's coherent scattering length in pymatgen's table, U the atom's mean square displacement, m its mass and n the mode's occupation. The dynamical matrix is taken at Q with the atoms' positions in its phases, so e already holds the phase factor through which the atoms interfere. S(Q, E) is the sum of the strengths in an energy bin, averaged over the directions of Q, and divided by N and by the bin's width. Modes under 0.1 THz are left out.

## Polymorph S432

The phonons are the learned potential's, from a supercell of 1400 atoms. In each of 40 shells of Q, 0.25 1/Å thick, 100 vectors were drawn at random. The table gives S(Q, E) in thousandths of fm² per meV and atom, averaged over ranges of Q in 1/Å. Empty rows are skipped. Below the optical modes the scattering comes from few of the vectors, and is the least sure. Warming fills the low modes, but its thermal factor also weakens every one-phonon line, so the warm spectrum can lie under the cold one at high energies.

| Energy (meV) | 20 K, Q 0 to 2 | 20 K, Q 2 to 4 | 20 K, Q 4 to 6 | 20 K, Q 6 to 8 | 20 K, Q 8 to 10 | 300 K, Q 2 to 10 |
| --- | --- | --- | --- | --- | --- | --- |
| 0.0 to 1.1 | 21.7 | 214.5 | 523.6 | 878.5 | 1045.1 | 1020.6 |
| 1.1 to 2.2 | 28.6 | 338.8 | 790.5 | 1149.2 | 1538.1 | 1520.8 |
| 2.2 to 3.4 | 26.4 | 310.0 | 696.1 | 1109.9 | 1419.4 | 1130.1 |
| 3.4 to 4.5 | 23.5 | 240.8 | 566.1 | 907.2 | 1228.3 | 809.3 |
| 4.5 to 5.6 | 21.4 | 192.2 | 454.8 | 765.9 | 1020.0 | 589.5 |
| 5.6 to 6.7 | 24.7 | 197.0 | 474.5 | 789.8 | 1028.1 | 520.8 |
| 6.7 to 7.9 | 20.6 | 158.1 | 373.6 | 614.0 | 803.3 | 353.0 |
| 7.9 to 9.0 | 20.3 | 156.5 | 369.5 | 610.1 | 818.1 | 337.2 |
| 9.0 to 10.1 | 19.8 | 142.6 | 333.5 | 558.3 | 732.0 | 279.0 |
| 10.1 to 11.2 | 13.1 | 94.1 | 217.7 | 360.8 | 481.6 | 150.7 |
| 11.2 to 12.4 | 16.0 | 113.7 | 269.9 | 450.3 | 607.1 | 193.2 |
| 12.4 to 13.5 | 16.5 | 119.6 | 290.3 | 485.7 | 637.6 | 195.6 |
| 13.5 to 14.6 | 14.8 | 99.9 | 247.3 | 420.3 | 566.6 | 165.1 |
| 14.6 to 15.7 | 13.4 | 92.9 | 223.1 | 381.2 | 514.0 | 142.4 |
| 15.7 to 16.8 | 14.4 | 88.4 | 218.3 | 362.6 | 483.4 | 107.5 |
| 16.8 to 18.0 | 7.9 | 48.8 | 117.6 | 191.0 | 273.3 | 60.8 |
| 18.0 to 19.1 | 8.1 | 57.2 | 131.9 | 233.1 | 326.4 | 82.2 |
| 19.1 to 20.2 | 6.5 | 40.5 | 107.3 | 180.5 | 245.0 | 72.7 |
| 20.2 to 21.3 | 8.8 | 52.0 | 136.6 | 222.9 | 323.9 | 94.4 |
| 21.3 to 22.5 | 4.2 | 28.5 | 76.7 | 130.1 | 176.3 | 60.8 |
| 22.5 to 23.6 | 1.8 | 14.5 | 29.8 | 58.7 | 82.9 | 24.5 |
| 23.6 to 24.7 | 2.8 | 18.2 | 45.1 | 77.7 | 110.8 | 35.1 |
| 24.7 to 25.8 | 0.4 | 1.7 | 3.9 | 8.6 | 13.2 | 3.6 |
| 25.8 to 27.0 | 1.5 | 8.5 | 21.8 | 35.1 | 61.2 | 16.7 |
| 27.0 to 28.1 | 2.1 | 13.0 | 30.4 | 53.6 | 79.6 | 16.2 |
| 28.1 to 29.2 | 3.2 | 16.9 | 43.4 | 74.4 | 107.8 | 23.8 |
| 29.2 to 30.3 | 2.6 | 14.0 | 34.7 | 62.8 | 83.9 | 23.5 |
| 30.3 to 31.4 | 3.9 | 18.0 | 51.0 | 85.7 | 121.1 | 29.2 |
| 31.4 to 32.6 | 3.1 | 14.8 | 38.0 | 70.5 | 100.5 | 22.6 |
| 32.6 to 33.7 | 3.1 | 16.0 | 43.4 | 73.2 | 101.8 | 23.2 |
| 33.7 to 34.8 | 4.4 | 23.2 | 59.7 | 102.4 | 142.5 | 27.9 |
| 34.8 to 35.9 | 4.6 | 23.5 | 61.8 | 108.6 | 146.5 | 22.0 |
| 35.9 to 37.1 | 2.0 | 9.4 | 26.3 | 43.3 | 67.3 | 13.4 |
| 37.1 to 38.2 | 1.3 | 6.8 | 18.4 | 29.5 | 39.4 | 5.4 |
| 38.2 to 39.3 | 1.2 | 6.5 | 17.7 | 25.7 | 34.4 | 3.7 |
| 39.3 to 40.4 | 0.7 | 3.6 | 9.8 | 18.4 | 20.8 | 2.8 |
| 40.4 to 41.6 | 0.7 | 3.3 | 8.4 | 13.4 | 16.8 | 1.6 |
| 41.6 to 42.7 | 0.6 | 3.3 | 8.0 | 13.1 | 16.0 | 2.1 |
| 42.7 to 43.8 | 0.5 | 2.5 | 6.9 | 11.5 | 15.7 | 2.0 |

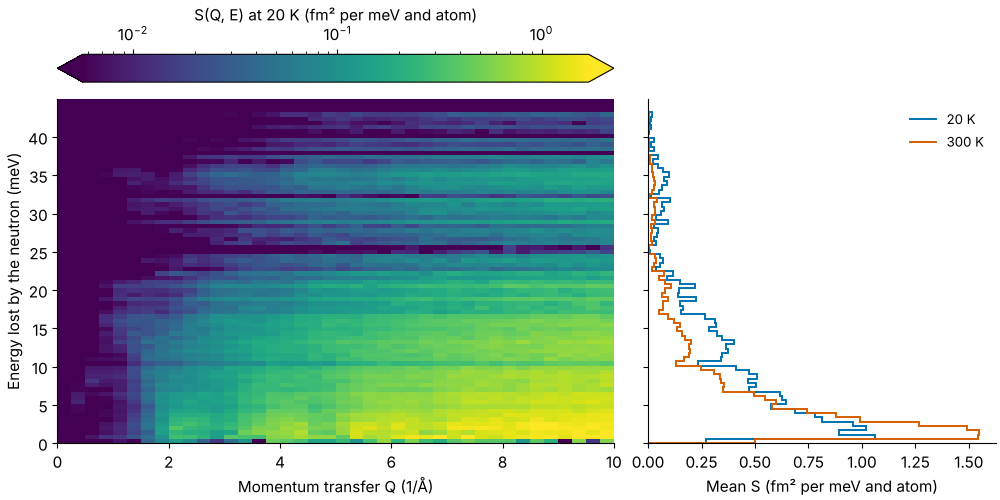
The coherent one-phonon scattering by a powder of S432 at 20 K (left, on a logarithmic scale), and its mean over Q from 2 to 10 1/Å at two temperatures (right). The speckle comes from sampling 100 vectors in each shell of Q.

These are the peaks of the mean spectrum at 20 K. A peak is a bin, 0.56 meV wide, that stands over three combined standard errors above the dip between it and any higher one. The search starts after the first bin that lies wholly above 0.1 THz, and at most the ten highest are listed. The spectrum is highest at 0.8 meV, with S = 1.0610 ±0.0618, but that bin doesn't pass this test, so the table omits it.

| Energy (meV) | THz | S (fm² per meV and atom) | Standard error of S over ten batches of directions |
| --- | --- | --- | --- |
| 2.0 | 0.48 | 1.0178 | ±0.0275 |
| 5.3 | 1.29 | 0.6429 | ±0.0086 |
| 7.6 | 1.83 | 0.5041 | ±0.0067 |
| 8.7 | 2.10 | 0.5080 | ±0.0072 |
| 13.2 | 3.19 | 0.4023 | ±0.0047 |
| 15.4 | 3.73 | 0.3200 | ±0.0050 |
| 18.8 | 4.55 | 0.2232 | ±0.0042 |
| 20.5 | 4.96 | 0.2189 | ±0.0031 |
| 22.2 | 5.36 | 0.1170 | ±0.0029 |
| 31.7 | 7.67 | 0.1004 | ±0.0013 |

## Limits

As a test, six supercells were drawn from the harmonic phonons' own distribution of displacements, with zero-point motion. This is the rms force that the harmonic constants miss in them, as a share of the whole, at the first of 100, 300 and 600 K where it passes 40%. The test's supercell is smaller than the phonons', and has harmonic constants of its own. A large share need not shift an element's mean frequency much.

| T (K) | All atoms of S432 | Cl | Co | Rb | Cs | Tl |
| --- | --- | --- | --- | --- | --- | --- |
| 100 | 25% | 24% | 24% | 41% | 30% | 25% |
| 300 | 53% | 53% | 40% | 76% | 63% | 40% |

The bars cover the sampling alone. Incoherent scattering, absorption, scattering by several phonons and the modes' widths are left out, as is which Q and E an instrument can reach. With the force constants interpolated between the supercell's own wave vectors, S432 has imaginary modes down to 0.24i THz, which are left out of any sum that meets them. At q = (1/2, 0, 0) in the conventional cell's reciprocal axes, interpolation gives 0.24i THz, and a supercell that holds that wave vector gives 0.26i THz. So the potential has a weak instability there, and values that hang on the lowest modes are unsure. In S432 53% of the rms force at 300 K isn't harmonic, so its values at that temperature and above are rough. For Rb in S432 41% of the rms force isn't harmonic at 100 K, so that element's motion is rough from there. No separate long-range electric term is added to the phonons, so the splitting of longitudinal from transverse optical modes is missing at Γ and rough near it. The potential has no spins, and magnetic scattering is left out.
